# The vibrations of LuTa3SeBr22

The nominal charges in LuTa3SeBr22 are Lu +3, Ta +5, Se +4 and Br -1. These are the harmonic vibrations of its low states, in a learned interatomic potential.

## S1, at 0.0 meV/atom

Harmonic phonons, in a supercell of 54 atoms: the mean frequency is 3.57 THz and the highest 8.15 THz.
This small supercell only interpolates most wave vectors, so imaginary modes in it are weak evidence of instability. They came out at q = (0, 0.5, 0), 0.68i THz; q = (0, 0.5, 0.5), 0.61i THz; q = (0, 0, 0.5), 0.36i THz.
On the mesh, 0.6% of the modes came out below 0.3i THz. Imaginary modes count as real in what follows.
The zero-point energy is 22.2 meV/atom. The vibrational free energy is -59.6 meV/atom at 300 K and -438.4 at 900 K, with entropies of 5.42 and 8.67 k per atom.

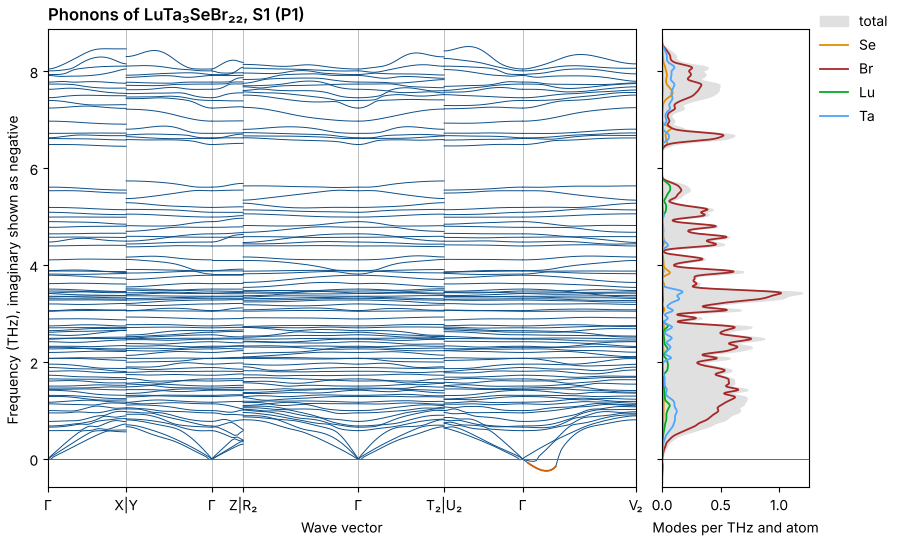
The phonon dispersion of S1, the lowest state, and its density of states by element, from finite displacements in a supercell of 864 atoms in the learned potential, with no splitting of longitudinal and transverse optical modes at Γ. A branch dips to 0.25i THz, but only where it is interpolated: at the wave vectors that the supercell holds, none is imaginary. The search's smaller supercell had given 0.68i THz at q = (0, 0.5, 0), which this one doesn't bear out. The top tenth of the frequency range, which ends near 8.5 THz, is 65% Br and 25% Ta by kinetic energy, and the lowest 15% of the modes are 73% Br and 18% Ta.

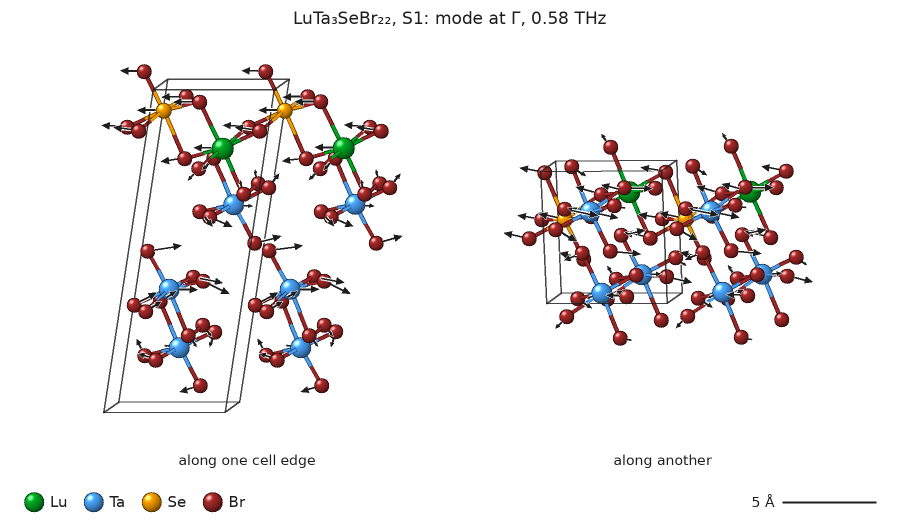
The lowest optical mode at Γ, in S1: 0.58 THz (19 cm⁻¹). By kinetic energy it is 73% Br and 14% Ta. The arrows give the atoms' displacements, much enlarged and seen along two edges of the cell. Those under 15% of the largest are left out.

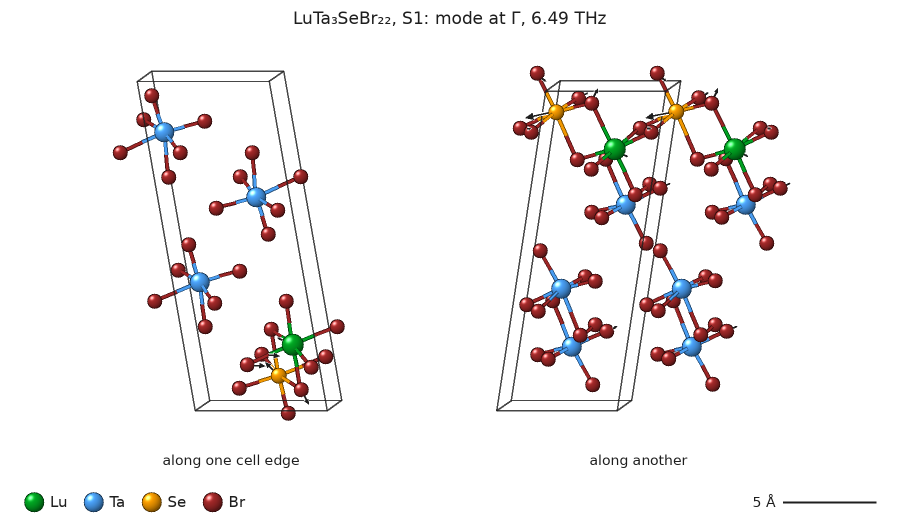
The mode at Γ in which Se carries most of the motion, in S1: 6.49 THz (216 cm⁻¹). By kinetic energy it is 52% Se and 38% Br. The arrows give the atoms' displacements, much enlarged and seen along two edges of the cell. Those under 15% of the largest are left out.

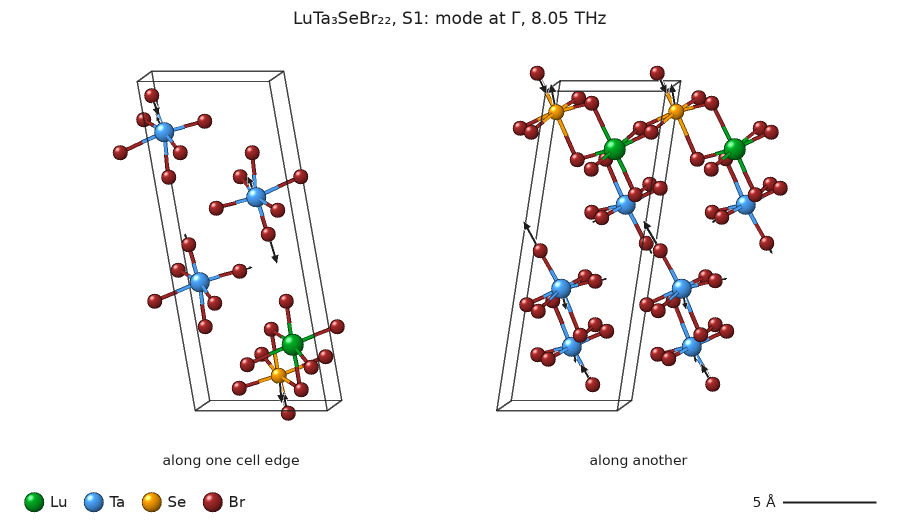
The highest mode at Γ, in S1: 8.05 THz (268 cm⁻¹). By kinetic energy it is 60% Br, 23% Ta and 17% Se. The arrows give the atoms' displacements, much enlarged and seen along two edges of the cell. Those under 15% of the largest are left out.

## S2, at +0.6 meV/atom

Harmonic phonons, in a supercell of 81 atoms: the mean frequency is 3.56 THz and the highest 8.18 THz.
This small supercell only interpolates most wave vectors, so imaginary modes in it are weak evidence of instability. They came out at q = (0, 0.5, 0.5), 0.89i THz; q = (0, 0.5, 0), 0.89i THz; q = (0, 0, 0.5), 0.47i THz; q = (0.5, 0.5, 0.5), 0.33i THz.
On the mesh, 0.9% of the modes came out below 0.3i THz. Imaginary modes count as real in what follows.
The zero-point energy is 22.2 meV/atom. The vibrational free energy is -59.8 meV/atom at 300 K and -438.8 at 900 K, with entropies of 5.42 and 8.67 k per atom.

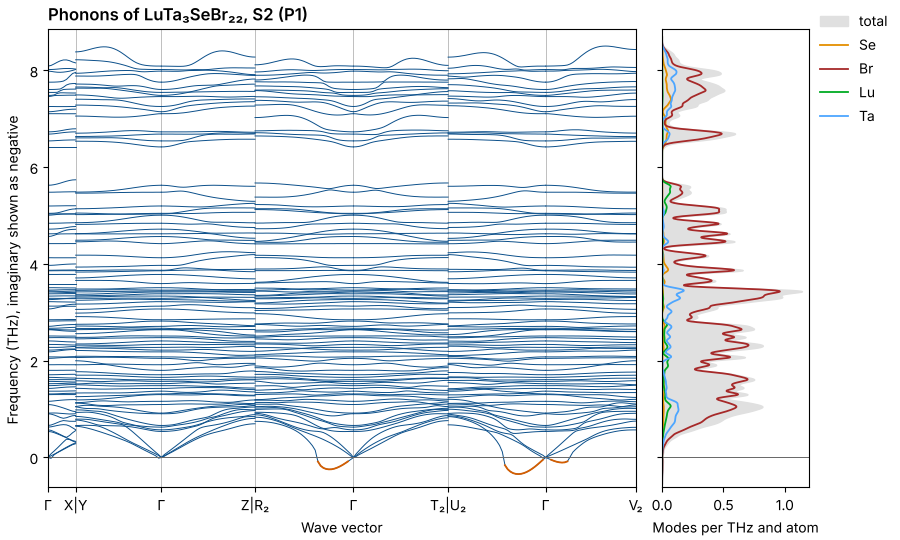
The phonon dispersion of S2, at +0.6 meV/atom, and its density of states by element, from finite displacements in a supercell of 864 atoms in the learned potential, with no splitting of longitudinal and transverse optical modes at Γ. A branch dips to 0.35i THz, but only where it is interpolated: at the wave vectors that the supercell holds, none is imaginary. The search's smaller supercell had given 0.89i THz at q = (0, 0.5, 0.5), which this one doesn't bear out. The top tenth of the frequency range, which ends near 8.5 THz, is 65% Br and 26% Ta by kinetic energy, and the lowest 15% of the modes are 74% Br and 18% Ta.

## S3, at +1.3 meV/atom

Harmonic phonons, in a supercell of 108 atoms: the mean frequency is 3.56 THz and the highest 8.46 THz.
This small supercell only interpolates most wave vectors, so imaginary modes in it are weak evidence of instability. They came out at q = (0, 0.5, 0), 0.45i THz (its cell is too large to follow); q = (0, 0.5, 0.5), 0.41i THz (its cell is too large to follow).
On the mesh, 0.3% of the modes came out below 0.3i THz. Imaginary modes count as real in what follows.
The zero-point energy is 22.1 meV/atom. The vibrational free energy is -60.1 meV/atom at 300 K and -439.7 at 900 K, with entropies of 5.44 and 8.68 k per atom.

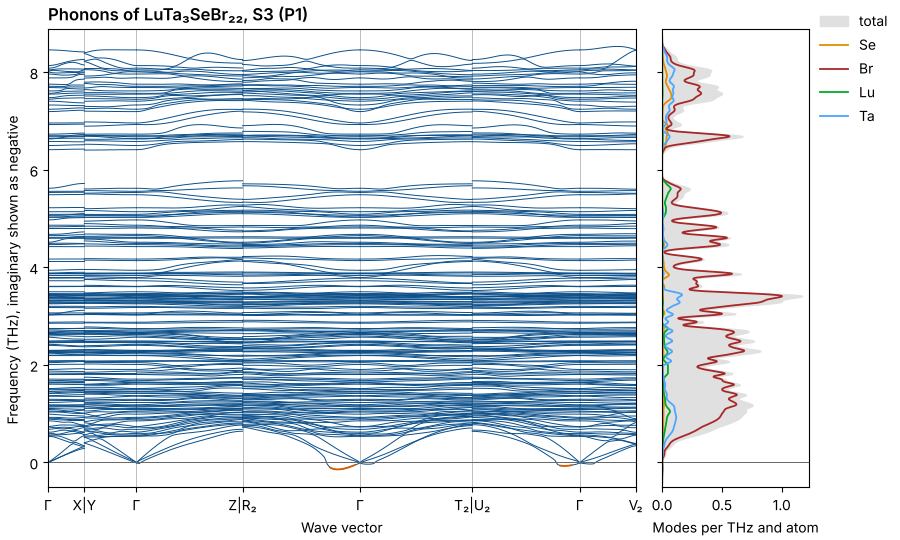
The phonon dispersion of S3, at +1.3 meV/atom, and its density of states by element, from finite displacements in a supercell of 864 atoms in the learned potential, with no splitting of longitudinal and transverse optical modes at Γ. A branch dips to 0.14i THz, but only where it is interpolated: at the wave vectors that the supercell holds, none is imaginary. The search's smaller supercell had given 0.45i THz at q = (0, 0.5, 0), which this one doesn't bear out. The top tenth of the frequency range, which ends near 8.5 THz, is 65% Br and 26% Ta by kinetic energy, and the lowest 15% of the modes are 74% Br and 17% Ta.
